# Phonon polaritons: CsAl3HgH12, polymorph F1

The nominal charges in CsAl3HgH12 are Cs +1, Al +3, Hg +2 and H -1.

The state of this polymorph that was run is F1-1.

The modes are from r²SCAN+rVV10, and the response to a field from r²SCAN, in our DFT code.

Light and a polar vibration of the same frequency mix into a phonon polariton. Its wave vector is k = 2πν√ε(ν), where ε(ν) is ε∞ plus each mode's S/(ν₀² − ν²). The strengths S follow from the Born charges and the modes, and are printed in the log of the infrared spectrum.

With ε∞ of 4.197, 3.779 and 3.608 along x, y and z, and without damping, these give the following. A dash marks a negative permittivity, at which no wave travels. Only the diagonal is used, which is approximate in a crystal of this low symmetry.

| cm⁻¹ | ε xx | ε yy | ε zz | k/2π along x, y, z's fields (cm⁻¹) |
| --- | --- | --- | --- | --- |
| 65.4 | 1.61 | 9.87 | 7.21 | 83 205 176 |
| 130.4 | 8.66 | 8.97 | 2.00 | 384 390 184 |
| 195.4 | 8.96 | 8.24 | 4.09 | 585 561 395 |
| 260.4 | 9.63 | 14.31 | 4.56 | 808 985 556 |
| 325.4 | 14.40 | 10.87 | 4.46 | 1235 1073 687 |
| 390.4 | 10.11 | 8.11 | 4.66 | 1242 1112 842 |
| 455.4 | 10.12 | 7.44 | 4.83 | 1448 1242 1001 |
| 520.4 | 14.82 | 10.71 | 5.02 | 2003 1703 1166 |
| 585.4 | 30.10 | 18.49 | 5.34 | 3212 2518 1352 |
| 650.4 | -21.22 | -21.49 | 5.62 | – – 1542 |
| 715.4 | 17.78 | -7.90 | 4.50 | 3017 – 1517 |
| 780.4 | 45.21 | -0.43 | 5.31 | 5247 – 1799 |
| 845.4 | -1.19 | 1.96 | 5.88 | – 1183 2050 |
| 910.4 | 1.10 | 4.53 | 9.39 | 953 1939 2789 |
| 975.4 | 2.25 | -2.29 | -2.38 | 1462 – – |
| 1040.4 | 3.61 | -0.65 | -1.52 | 1977 – – |
| 1105.4 | 1.58 | 6.83 | 7.96 | 1388 2888 3119 |
| 1170.4 | 2.99 | 3.36 | 4.71 | 2024 2144 2541 |
| 1235.4 | 3.50 | 10.39 | 15.81 | 2312 3983 4912 |
| 1300.4 | 3.90 | 3.38 | 3.00 | 2567 2389 2251 |
| 1365.4 | 4.29 | 3.69 | 3.94 | 2828 2621 2711 |
| 1430.4 | 4.77 | 0.01 | 1.13 | 3124 136 1521 |
| 1495.4 | 5.53 | 4.16 | 4.95 | 3516 3049 3328 |
| 1560.4 | 7.69 | 1.80 | 22.29 | 4327 2095 7367 |
| 1625.4 | 4.35 | 4.86 | 1.02 | 3389 3583 1643 |
| 1690.4 | 54.13 | -1.05 | 25.92 | 12437 – 8605 |
| 1755.4 | -0.87 | 0.96 | 1.91 | – 1719 2424 |
| 1820.4 | 1.36 | 1.87 | 2.89 | 2125 2487 3095 |
| 1885.4 | 2.16 | 2.28 | 2.15 | 2769 2850 2766 |
| 1950.4 | 2.58 | 2.29 | 1.16 | 3133 2954 2097 |
| 2015.4 | 2.85 | 2.71 | 2.73 | 3403 3321 3330 |
| 2080.4 | 3.04 | 2.85 | 2.87 | 3627 3512 3524 |
| 2145.4 | 3.18 | 2.95 | 2.96 | 3826 3687 3694 |
| 2210.4 | 3.29 | 3.04 | 3.04 | 4010 3851 3852 |
| 2275.4 | 3.38 | 3.10 | 3.09 | 4184 4009 4003 |
| 2340.4 | 3.45 | 3.16 | 3.14 | 4350 4161 4149 |
| 2405.4 | 3.52 | 3.21 | 3.18 | 4511 4310 4292 |
| 2470.4 | 3.57 | 3.25 | 3.22 | 4668 4456 4431 |
| 2535.4 | 3.62 | 3.29 | 3.25 | 4822 4599 4569 |
| 2600.4 | 3.66 | 3.32 | 3.27 | 4973 4740 4705 |
| 2665.4 | 3.69 | 3.35 | 3.30 | 5122 4880 4839 |
| 2730.4 | 3.73 | 3.38 | 3.32 | 5270 5019 4973 |
| 2795.4 | 3.75 | 3.40 | 3.34 | 5416 5156 5105 |
| 2860.4 | 3.78 | 3.42 | 3.35 | 5561 5293 5237 |
| 2925.4 | 3.80 | 3.44 | 3.37 | 5705 5428 5368 |
| 2990.4 | 3.82 | 3.46 | 3.38 | 5848 5563 5498 |
| 3055.4 | 3.84 | 3.48 | 3.39 | 5990 5697 5628 |
| 3120.4 | 3.86 | 3.49 | 3.40 | 6132 5831 5757 |
| 3185.4 | 3.88 | 3.51 | 3.41 | 6273 5964 5886 |
| 3250.4 | 3.89 | 3.52 | 3.42 | 6413 6097 6015 |
| 3315.4 | 3.91 | 3.53 | 3.43 | 6553 6230 6143 |
| 3380.4 | 3.92 | 3.54 | 3.44 | 6693 6362 6271 |
| 3445.4 | 3.93 | 3.55 | 3.45 | 6832 6493 6398 |
| 3510.4 | 3.94 | 3.56 | 3.46 | 6971 6625 6526 |
| 3575.4 | 3.95 | 3.57 | 3.46 | 7110 6756 6653 |
| 3640.4 | 3.96 | 3.58 | 3.47 | 7248 6887 6780 |
| 3705.4 | 3.97 | 3.59 | 3.47 | 7386 7018 6907 |
| 3770.4 | 3.98 | 3.59 | 3.48 | 7524 7148 7034 |
| 3835.4 | 3.99 | 3.60 | 3.49 | 7661 7278 7161 |
| 3900.4 | 4.00 | 3.61 | 3.49 | 7799 7408 7288 |
| 3965.4 | 4.00 | 3.61 | 3.50 | 7936 7538 7414 |
| 4030.4 | 4.01 | 3.62 | 3.50 | 8073 7668 7542 |
| 4095.4 | 4.02 | 3.63 | 3.51 | 8210 7798 7669 |
| 4160.4 | 4.02 | 3.63 | 3.51 | 8346 7928 7799 |
| 4225.4 | 4.03 | 3.64 | 3.53 | 8483 8059 7940 |
| 4290.4 | 3.99 | 3.00 | -10.97 | 8569 7429 – |
| 4355.4 | 4.04 | 3.64 | 3.50 | 8755 8313 8148 |
| 4420.4 | 4.05 | 3.65 | 3.51 | 8891 8443 8281 |
| 4485.4 | 4.05 | 3.65 | 3.51 | 9027 8572 8409 |
| 4550.4 | 4.06 | 3.66 | 3.52 | 9163 8701 8536 |
| 4615.4 | 4.06 | 3.66 | 3.52 | 9299 8830 8662 |
| 4680.4 | 4.06 | 3.66 | 3.53 | 9435 8959 8788 |
| 4745.4 | 4.07 | 3.67 | 3.53 | 9570 9087 8913 |
| 4810.4 | 4.07 | 3.67 | 3.53 | 9706 9216 9039 |
| 4875.4 | 4.07 | 3.67 | 3.53 | 9841 9344 9164 |
| 4940.4 | 4.08 | 3.68 | 3.54 | 9977 9473 9289 |
| 5005.4 | 4.08 | 3.68 | 3.54 | 10112 9601 9414 |
| 5070.4 | 4.08 | 3.68 | 3.54 | 10247 9729 9539 |
| 5135.4 | 4.09 | 3.68 | 3.54 | 10383 9857 9664 |
| 5200.4 | 4.09 | 3.69 | 3.54 | 10518 9986 9789 |
| 5265.4 | 4.09 | 3.69 | 3.55 | 10653 10114 9914 |
| 5330.4 | 4.10 | 3.69 | 3.55 | 10788 10242 10039 |

Where some of the whole tensor's principal values are negative and others positive the crystal is hyperbolic, and guides light on cones. These are the ranges over which the number of negative values stays the same, leaving out those narrower than 3 cm⁻¹:

| From (cm⁻¹) | To (cm⁻¹) | Signs |
| --- | --- | --- |
| 60 | 64 | one principal value negative |
| 106 | 120 | one principal value negative |
| 615 | 624 | one principal value negative |
| 632 | 637 | one principal value negative |
| 638 | 641 | two negative |
| 643 | 661 | two negative |
| 662 | 672 | one principal value negative |
| 674 | 678 | one principal value negative |
| 679 | 688 | two negative |
| 689 | 727 | one principal value negative |
| 728 | 741 | two negative |
| 743 | 769 | two negative |
| 770 | 781 | one principal value negative |
| 782 | 786 | two negative |
| 791 | 802 | two negative |
| 803 | 872 | one principal value negative |
| 955 | 963 | one principal value negative |
| 974 | 977 | one principal value negative |
| 1019 | 1068 | one principal value negative |
| 1080 | 1092 | one principal value negative |
| 1110 | 1118 | one principal value negative |
| 1119 | 1130 | one principal value negative |
| 1213 | 1222 | one principal value negative |
| 1238 | 1260 | one principal value negative |
| 1420 | 1439 | one principal value negative |
| 1544 | 1555 | one principal value negative |
| 1566 | 1588 | one principal value negative |
| 1590 | 1598 | one principal value negative |
| 1599 | 1609 | two negative |
| 1651 | 1660 | one principal value negative |
| 1670 | 1684 | one principal value negative |
| 1687 | 1692 | one principal value negative |
| 1694 | 1709 | all three negative |
| 1710 | 1726 | two negative |
| 1727 | 1769 | one principal value negative |
| 1848 | 1851 | one principal value negative |

A flat face binds a surface polariton near where ε rises through −1, and a small sphere resonates where it rises through −2. Taking each axis as if it were isotropic, and leaving out crossings that lie within 1 cm⁻¹ of a mode with strength along that axis:

| Axis | ε = −1 (cm⁻¹) | ε = −2 (cm⁻¹) |
| --- | --- | --- |
| x | 64, 337, 347, 442, 625, 685, 768, 786, 849, 1089, 1609, 1687, 1754 | 337, 347, 442, 625, 683, 765, 786, 832, 1087, 1608, 1687, 1742 |
| y | 73, 271, 277, 322, 329, 442, 660, 771, 923, 959, 976, 989, 1039, 1113, 1217, 1244, 1353, 1428, 1552, 1660, 1690, 1711 | 73, 271, 277, 322, 328, 442, 660, 756, 922, 959, 975, 1035, 1113, 1216, 1243, 1353, 1427, 1551, 1659, 1690, 1703 |
| z | 118, 682, 976, 1042, 1113, 1221, 1249, 1426, 1547, 1600, 1705, 1852, 1854 | 116, 681, 961, 975, 1039, 1113, 1220, 1247, 1425, 1547, 1594, 1702, 1851 |

With a break of under 0.5 cm⁻¹ taken as none, the widest band in which ε is under −1 is 1693.5–1753.6 cm⁻¹ along x, 678.1–770.7 cm⁻¹ along y and 1566.2–1600.1 cm⁻¹ along z. Such a band can end within 1 cm⁻¹ of a mode, and so at a crossing that the table leaves out.

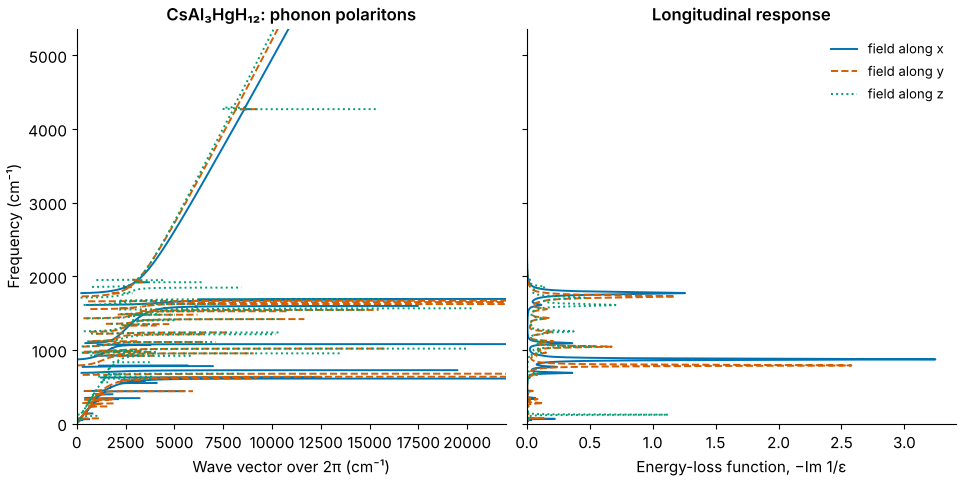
Left: the dispersion of light in polymorph F1 of CsAl3HgH12, without damping, for a field along each Cartesian axis. No wave travels where a curve is missing. Right: the energy-loss function with the assumed widths, which peaks at the longitudinal frequencies.

The widest ranges over which it is hyperbolic without a break, on a grid with steps of 0.89 cm⁻¹, are 632–872, 1710–1771 and 1019–1069 cm⁻¹.
